# The orderings of Mg5Zn4O2F14 on framework F2

The nominal charges in Mg5Zn4O2F14 are Mg +2, Zn +2, O -2 and F -1. This lists ways in which its elements can be arranged on one framework, each relaxed, atoms and cell together. These energies come from a learned interatomic potential, not from DFT, and are for static structures at zero pressure.

Framework F2 was taken from state S3. In its cell of 50 atoms, Mg and Zn share sites, which gives 43758 arrangements. With the shared sites taken as alike it has space group Cm, and 2 symmetry operations map the cell on itself. 788 distinct ones were relaxed. A lattice cluster expansion proposed most of them, by importance sampling, but every energy is the potential's own.

The mean cell, in Å and degrees: a 5.612, b 5.612, c 19.442, α 91.9, β 93.1, γ 112.6
Its other atoms, in fractional coordinates:
O 0.835 0.906 0.480
O 0.359 0.927 0.571
O 0.335 0.406 0.481
O 0.860 0.426 0.570
F 0.295 0.916 0.424
F 0.850 0.959 0.627
F 0.651 0.720 0.739
F 0.717 0.768 0.972
F 0.436 0.097 0.066
F 0.211 0.888 0.196
F 0.639 0.210 0.703
F 0.888 0.038 0.854
F 0.490 0.562 0.104
F 0.532 0.122 0.313
F 0.543 0.631 0.347
F 0.380 0.030 0.825
F 0.711 0.261 0.944
F 0.717 0.894 0.227
F 0.796 0.417 0.424
F 0.354 0.464 0.627
F 0.149 0.218 0.738
F 0.218 0.269 0.972
F 0.936 0.596 0.066
F 0.710 0.387 0.196
F 0.142 0.713 0.704
F 0.389 0.539 0.854
F 0.990 0.062 0.104
F 0.034 0.624 0.313
F 0.042 0.131 0.348
F 0.882 0.532 0.825
F 0.212 0.761 0.944
F 0.219 0.396 0.227
The shared sites:
1 0.488 0.843 0.662
2 0.550 0.900 0.899
3 0.344 0.232 0.153
4 0.470 0.777 0.492
5 0.413 0.282 0.390
6 0.488 0.293 0.560
7 0.516 0.374 0.780
8 0.083 0.925 0.016
9 0.377 0.759 0.271
10 0.987 0.344 0.661
11 0.050 0.400 0.899
12 0.844 0.732 0.153
13 0.968 0.277 0.491
14 0.913 0.782 0.390
15 0.987 0.793 0.560
16 0.016 0.874 0.780
17 0.583 0.426 0.016
18 0.876 0.259 0.271

Each line gives the elements on the shared sites in that order, the space group before relaxing if it isn't P1, the number of arrangements that symmetry makes the same as this one, the relaxed volume in Å³/atom, and the energy in meV per atom above the lowest state of Mg5Zn4O2F14 that the search found. These are the 100 lowest of the 788, in no order.

Mg Mg Mg Zn Zn Zn Mg Zn Mg Zn Mg Mg Zn Zn Zn Mg Mg Mg, ×2, 11.20, +6.2
Mg Mg Mg Zn Zn Zn Mg Mg Mg Mg Mg Zn Zn Zn Zn Mg Mg Zn, ×2, 11.21, +10.3
Mg Mg Mg Zn Zn Zn Mg Mg Zn Zn Mg Mg Zn Mg Zn Mg Zn Mg, ×2, 11.20, +10.2
Mg Mg Mg Zn Mg Zn Zn Mg Mg Zn Zn Mg Zn Zn Zn Mg Mg Mg, ×2, 11.21, +10.4
Zn Mg Zn Zn Mg Zn Mg Mg Mg Mg Mg Mg Zn Zn Zn Zn Mg Mg, ×2, 11.20, +10.1
Mg Mg Mg Zn Zn Zn Mg Zn Mg Mg Mg Mg Zn Zn Zn Mg Zn Mg, Cm, ×1, 11.20, +10.3
Mg Mg Zn Zn Zn Zn Mg Mg Mg Mg Mg Mg Zn Zn Zn Mg Mg Zn, ×2, 11.21, +10.3
Zn Mg Mg Zn Mg Zn Zn Mg Mg Zn Mg Mg Zn Mg Zn Mg Zn Mg, ×2, 11.20, +10.3
Zn Mg Mg Zn Mg Zn Mg Mg Mg Zn Mg Zn Zn Zn Zn Mg Mg Mg, ×2, 11.20, +6.2
Mg Mg Mg Zn Mg Zn Mg Mg Zn Zn Mg Zn Zn Zn Zn Mg Mg Mg, ×2, 11.20, +10.1
Mg Zn Mg Zn Mg Zn Mg Zn Mg Zn Mg Mg Zn Zn Zn Mg Mg Mg, ×2, 11.20, +10.4
Zn Mg Mg Zn Mg Zn Mg Mg Mg Mg Mg Zn Zn Zn Zn Mg Zn Mg, ×2, 11.19, +9.9
Zn Zn Mg Zn Zn Zn Zn Mg Mg Mg Mg Mg Zn Mg Zn Mg Mg Mg, ×2, 11.21, +10.4
Zn Mg Mg Zn Zn Zn Mg Mg Mg Mg Mg Mg Zn Mg Zn Zn Zn Mg, ×2, 11.20, +10.2
Zn Mg Zn Zn Mg Zn Mg Mg Mg Zn Mg Mg Zn Zn Zn Mg Mg Mg, ×2, 11.20, +6.2
Zn Zn Mg Zn Mg Zn Mg Mg Mg Mg Mg Mg Zn Zn Zn Zn Mg Mg, ×2, 11.21, +10.4
Zn Mg Mg Zn Mg Zn Zn Mg Mg Mg Mg Mg Zn Zn Zn Mg Zn Mg, ×2, 11.20, +10.1
Mg Mg Mg Zn Mg Zn Mg Mg Mg Zn Mg Mg Zn Zn Zn Zn Mg Zn, ×2, 11.21, +10.2
Mg Mg Mg Zn Mg Zn Zn Mg Zn Zn Mg Mg Zn Zn Zn Mg Mg Mg, ×2, 11.21, +10.2
Zn Mg Mg Zn Mg Zn Zn Mg Mg Zn Mg Mg Zn Zn Zn Mg Mg Mg, ×2, 11.21, +6.1
Zn Mg Mg Zn Mg Zn Mg Mg Mg Zn Mg Zn Zn Mg Zn Zn Mg Mg, ×2, 11.20, +10.4
Mg Mg Mg Zn Zn Zn Mg Mg Mg Zn Zn Mg Zn Mg Zn Mg Zn Mg, ×2, 11.20, +10.3
Zn Mg Mg Zn Zn Zn Mg Mg Mg Zn Mg Mg Zn Zn Zn Mg Mg Mg, Cm, ×1, 11.20, +2.3
Mg Mg Mg Zn Zn Zn Mg Mg Zn Zn Mg Mg Zn Zn Zn Mg Mg Mg, ×2, 11.21, +6.2
Zn Zn Zn Zn Zn Zn Mg Mg Mg Mg Mg Mg Zn Mg Zn Mg Mg Mg, ×2, 11.20, +10.4
Mg Mg Mg Zn Zn Zn Mg Mg Mg Zn Zn Mg Zn Mg Zn Zn Mg Mg, ×2, 11.21, +10.4
Zn Mg Mg Zn Mg Zn Mg Mg Mg Zn Mg Zn Zn Mg Zn Mg Zn Mg, ×2, 11.20, +10.3
Zn Mg Zn Zn Zn Zn Zn Mg Mg Mg Mg Mg Zn Mg Zn Mg Mg Mg, ×2, 11.20, +10.1
Zn Zn Mg Zn Mg Zn Mg Mg Mg Zn Mg Mg Zn Zn Zn Mg Mg Mg, ×2, 11.21, +6.5
Zn Zn Mg Zn Mg Zn Mg Mg Mg Mg Mg Mg Zn Zn Zn Mg Zn Mg, ×2, 11.20, +10.3
Mg Mg Mg Zn Mg Zn Mg Zn Mg Zn Mg Zn Zn Zn Zn Mg Mg Mg, ×2, 11.20, +9.9
Zn Mg Mg Zn Zn Zn Mg Mg Mg Mg Mg Mg Zn Zn Zn Zn Mg Mg, ×2, 11.21, +6.2
Zn Mg Zn Zn Mg Zn Mg Mg Mg Zn Mg Mg Zn Mg Zn Mg Zn Mg, ×2, 11.20, +10.3
Zn Mg Mg Zn Mg Zn Mg Mg Zn Mg Mg Mg Zn Zn Zn Mg Mg Zn, ×2, 11.21, +10.2
Zn Zn Mg Zn Zn Zn Mg Zn Mg Mg Mg Mg Zn Mg Zn Mg Mg Mg, ×2, 11.20, +10.3
Zn Mg Zn Zn Zn Zn Mg Mg Zn Mg Mg Mg Zn Mg Zn Mg Mg Mg, ×2, 11.20, +10.1
Zn Mg Mg Zn Mg Zn Mg Mg Zn Mg Mg Mg Zn Zn Zn Zn Mg Mg, ×2, 11.21, +10.2
Zn Mg Mg Zn Mg Zn Zn Mg Mg Mg Mg Mg Zn Zn Zn Mg Mg Zn, ×2, 11.21, +10.2
Zn Mg Mg Zn Mg Zn Mg Mg Zn Mg Mg Mg Zn Zn Zn Mg Zn Mg, ×2, 11.20, +10.2
Mg Mg Zn Zn Zn Zn Mg Mg Mg Zn Mg Mg Zn Mg Zn Zn Mg Mg, ×2, 11.20, +10.1
Mg Mg Mg Zn Zn Zn Mg Mg Mg Zn Mg Zn Zn Mg Zn Zn Mg Mg, ×2, 11.20, +10.1
Zn Mg Mg Zn Zn Zn Zn Zn Mg Mg Mg Mg Zn Mg Zn Mg Mg Mg, ×2, 11.20, +10.2
Mg Zn Mg Zn Zn Zn Mg Mg Mg Zn Mg Mg Zn Mg Zn Mg Zn Mg, ×2, 11.20, +10.4
Zn Mg Mg Zn Zn Zn Mg Zn Mg Mg Mg Zn Zn Mg Zn Mg Mg Mg, ×2, 11.19, +10.0
Mg Mg Zn Zn Zn Zn Mg Mg Mg Mg Mg Mg Zn Zn Zn Mg Zn Mg, ×2, 11.20, +10.3
Mg Mg Mg Zn Zn Zn Zn Mg Mg Zn Mg Mg Zn Mg Zn Zn Mg Mg, ×2, 11.21, +10.1
Mg Mg Mg Zn Zn Zn Mg Mg Mg Zn Mg Zn Zn Zn Zn Mg Mg Mg, ×2, 11.20, +6.1
Zn Mg Mg Zn Zn Zn Mg Mg Mg Zn Mg Mg Zn Mg Zn Mg Mg Zn, ×2, 11.21, +6.3
Zn Mg Mg Zn Mg Zn Mg Zn Mg Mg Mg Mg Zn Zn Zn Zn Mg Mg, ×2, 11.20, +10.0
Zn Mg Zn Zn Zn Zn Mg Zn Mg Mg Mg Mg Zn Mg Zn Mg Mg Mg, ×2, 11.20, +9.9
Mg Mg Mg Zn Mg Zn Mg Zn Zn Zn Mg Mg Zn Zn Zn Mg Mg Mg, ×2, 11.20, +10.2
Zn Mg Mg Zn Mg Zn Mg Zn Mg Zn Mg Mg Zn Zn Zn Mg Mg Mg, ×2, 11.20, +6.2
Zn Mg Mg Zn Mg Zn Mg Mg Mg Mg Zn Mg Zn Zn Zn Mg Zn Mg, ×2, 11.20, +10.4
Zn Mg Mg Zn Mg Zn Mg Mg Mg Zn Zn Mg Zn Zn Zn Mg Mg Mg, ×2, 11.21, +6.5
Zn Mg Mg Zn Mg Zn Mg Zn Mg Mg Mg Mg Zn Zn Zn Mg Zn Mg, ×2, 11.19, +9.9
Zn Mg Zn Zn Mg Zn Mg Mg Mg Zn Mg Zn Zn Mg Zn Mg Mg Mg, Cm, ×1, 11.20, +10.3
Mg Mg Zn Zn Mg Zn Mg Mg Mg Zn Mg Mg Zn Zn Zn Mg Mg Zn, ×2, 11.20, +10.1
Zn Zn Mg Zn Mg Zn Mg Mg Mg Mg Mg Zn Zn Zn Zn Mg Mg Mg, ×2, 11.20, +10.4
Mg Mg Mg Zn Zn Zn Mg Mg Mg Zn Mg Mg Zn Mg Zn Zn Mg Zn, ×2, 11.21, +10.2
Mg Mg Mg Zn Zn Zn Zn Mg Zn Zn Mg Mg Zn Mg Zn Mg Mg Mg, ×2, 11.21, +10.2
Mg Mg Mg Zn Zn Zn Mg Mg Mg Zn Mg Mg Zn Mg Zn Mg Zn Zn, ×2, 11.20, +10.2
Zn Zn Mg Zn Zn Zn Mg Mg Mg Mg Mg Mg Zn Mg Zn Mg Zn Mg, ×2, 11.20, +10.3
Mg Mg Mg Zn Zn Zn Mg Zn Mg Zn Mg Zn Zn Mg Zn Mg Mg Mg, ×2, 11.19, +10.0
Zn Mg Mg Zn Zn Zn Zn Mg Mg Mg Mg Mg Zn Mg Zn Zn Mg Mg, ×2, 11.21, +10.1
Zn Mg Mg Zn Zn Zn Mg Mg Mg Mg Mg Zn Zn Zn Zn Mg Mg Mg, ×2, 11.20, +6.1
Mg Mg Mg Zn Mg Zn Mg Zn Mg Zn Mg Mg Zn Zn Zn Zn Mg Mg, ×2, 11.20, +10.0
Zn Mg Mg Zn Zn Zn Zn Mg Mg Mg Mg Mg Zn Zn Zn Mg Mg Mg, ×2, 11.21, +6.2
Mg Mg Mg Zn Zn Zn Zn Zn Mg Zn Mg Mg Zn Mg Zn Mg Mg Mg, ×2, 11.20, +10.2
Zn Mg Mg Zn Mg Zn Mg Mg Mg Zn Mg Mg Zn Zn Zn Mg Zn Mg, ×2, 11.20, +6.2
Zn Mg Zn Zn Zn Zn Mg Mg Mg Mg Mg Mg Zn Mg Zn Zn Mg Mg, ×2, 11.20, +10.1
Mg Mg Mg Zn Mg Zn Mg Mg Zn Zn Mg Mg Zn Zn Zn Zn Mg Mg, ×2, 11.21, +10.2
Zn Mg Mg Zn Mg Zn Mg Mg Mg Zn Mg Mg Zn Zn Zn Zn Mg Mg, ×2, 11.21, +6.1
Zn Mg Mg Zn Zn Zn Mg Zn Mg Mg Mg Mg Zn Mg Zn Mg Mg Zn, ×2, 11.20, +10.2
Zn Mg Mg Zn Mg Zn Zn Mg Mg Zn Mg Zn Zn Mg Zn Mg Mg Mg, ×2, 11.21, +10.4
Mg Mg Mg Zn Zn Zn Mg Mg Mg Zn Mg Mg Zn Zn Zn Mg Mg Zn, ×2, 11.21, +6.2
Mg Mg Mg Zn Zn Zn Mg Mg Zn Zn Mg Zn Zn Mg Zn Mg Mg Mg, ×2, 11.20, +10.1
Zn Mg Mg Zn Zn Zn Mg Mg Mg Mg Mg Zn Zn Mg Zn Mg Zn Mg, ×2, 11.19, +10.0
Mg Mg Zn Zn Zn Zn Mg Zn Mg Mg Mg Mg Zn Zn Zn Mg Mg Mg, ×2, 11.20, +10.3
Zn Zn Mg Zn Zn Zn Mg Mg Mg Mg Mg Mg Zn Zn Zn Mg Mg Mg, ×2, 11.21, +6.5
Mg Mg Zn Zn Zn Zn Mg Mg Zn Zn Mg Mg Zn Mg Zn Mg Mg Mg, ×2, 11.20, +10.1
Mg Zn Mg Zn Mg Zn Mg Mg Mg Zn Mg Mg Zn Zn Zn Mg Zn Mg, ×2, 11.20, +10.4
Zn Mg Mg Zn Mg Zn Mg Zn Mg Mg Mg Zn Zn Zn Zn Mg Mg Mg, ×2, 11.19, +9.9
Zn Mg Mg Zn Zn Zn Mg Zn Mg Mg Mg Mg Zn Mg Zn Zn Mg Mg, ×2, 11.20, +10.1
Zn Mg Mg Zn Mg Zn Mg Mg Mg Zn Mg Mg Zn Zn Zn Mg Mg Zn, ×2, 11.21, +6.3
Mg Mg Mg Zn Mg Zn Mg Mg Zn Zn Mg Mg Zn Zn Zn Mg Mg Zn, ×2, 11.21, +10.2
Zn Mg Mg Zn Mg Zn Mg Mg Mg Mg Mg Mg Zn Zn Zn Mg Zn Zn, ×2, 11.20, +10.2
Zn Mg Zn Zn Mg Zn Mg Zn Mg Mg Mg Mg Zn Zn Zn Mg Mg Mg, ×2, 11.20, +10.0
Mg Mg Zn Zn Zn Zn Zn Mg Mg Zn Mg Mg Zn Mg Zn Mg Mg Mg, ×2, 11.20, +10.1
Zn Mg Mg Zn Mg Zn Zn Zn Mg Zn Mg Mg Zn Mg Zn Mg Mg Mg, ×2, 11.21, +10.4
Zn Mg Mg Zn Zn Zn Mg Mg Mg Mg Mg Zn Zn Mg Zn Mg Mg Zn, ×2, 11.20, +10.1
Mg Mg Mg Zn Zn Zn Mg Mg Mg Zn Mg Mg Zn Zn Zn Mg Zn Mg, ×2, 11.20, +6.2
Mg Mg Zn Zn Zn Zn Mg Mg Mg Mg Mg Zn Zn Zn Zn Mg Mg Mg, Cm, ×1, 11.20, +10.1
Zn Mg Zn Zn Mg Zn Mg Mg Zn Mg Mg Mg Zn Zn Zn Mg Mg Mg, ×2, 11.20, +10.1
Zn Mg Mg Zn Zn Zn Mg Mg Zn Mg Mg Mg Zn Mg Zn Zn Mg Mg, ×2, 11.21, +10.2
Mg Mg Mg Zn Mg Zn Mg Zn Mg Zn Mg Mg Zn Zn Zn Mg Mg Zn, ×2, 11.20, +10.2
Zn Mg Mg Zn Mg Zn Mg Mg Zn Mg Mg Zn Zn Zn Zn Mg Mg Mg, ×2, 11.20, +10.0
Mg Mg Zn Zn Mg Zn Mg Mg Mg Zn Mg Mg Zn Zn Zn Zn Mg Mg, ×2, 11.20, +10.1
Mg Mg Zn Zn Zn Zn Mg Mg Mg Zn Mg Zn Zn Mg Zn Mg Mg Mg, ×2, 11.20, +9.8
Zn Mg Mg Zn Zn Zn Mg Mg Mg Mg Zn Mg Zn Zn Zn Mg Mg Mg, ×2, 11.21, +6.6
Zn Mg Mg Zn Mg Zn Zn Zn Mg Mg Mg Mg Zn Zn Zn Mg Mg Mg, ×2, 11.20, +10.2

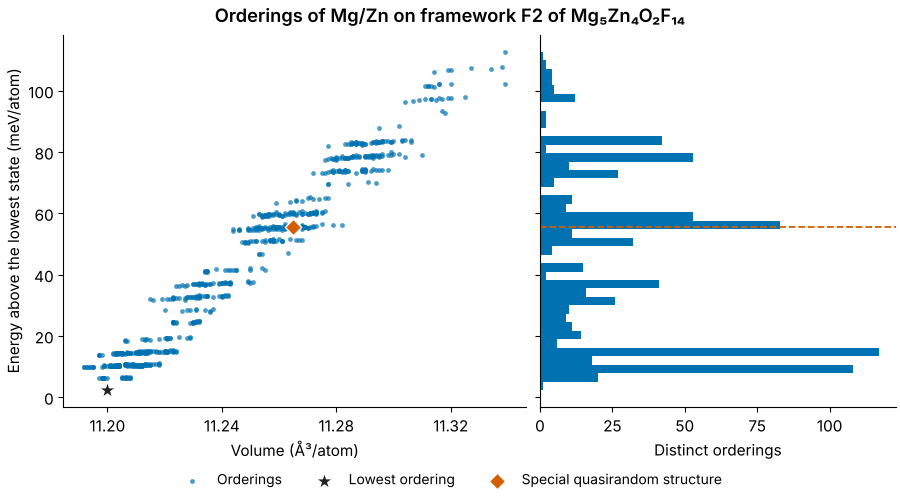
A sample of 788 orderings of Mg/Zn in the 50-atom cell of framework F2, weighted towards low energies, lies from +2.3 to +112.8 meV/atom once relaxed. The special quasirandom structure lies at +55.5.
